# Infrared spectrum and reflectivity: Dy5Al2N3F12, polymorph S1

The nominal charges in Dy5Al2N3F12 are Dy +3, Al +3, N -3 and F -1.

## The lines

A vibration absorbs infrared light if it moves charge. Its dipole p is the sum over the atoms of the Born charge times the mass-weighted eigenvector over the root of the mass. The modes are from r²SCAN+rVV10 and the Born charges from r²SCAN, both in our DFT code. A line's strength, averaged over directions, is 974.88 |p|² in km/mol of cells, with p in e/√amu. For the strongest, at 760 cm⁻¹ (A′), that is 974.88 × 2.97051 = 2895.9 km/mol, or 1447.9 for each of the cell's 2 formula units.

The log of the vibrations tells of the 4f electrons.

| cm⁻¹ | µm | Symmetry | Strength (km/mol per formula unit) | Share of all (%) | Share along x, y, z (%) | Kinetic energy and motion |
| --- | --- | --- | --- | --- | --- | --- |
| 30.2 | 330.7 | A″ (∥ b) | 3.58 | 0.0 | 0 0 100 | Dy 70%, F 30% |
| 55.4 | 180.4 | A″ (∥ b) | 0.313 | 0.0 | 0 0 100 | Dy 68%, F 32% |
| 55.7 | 179.6 | A′ (⊥ b) | 9.79 | 0.1 | 50 50 0 | Dy 50%, F 38% |
| 60.5 | 165.2 | A′ (⊥ b) | 28.4 | 0.3 | 77 23 0 | Dy 79%, F 17% |
| 67.0 | 149.4 | A′ (⊥ b) | 20.4 | 0.2 | 83 17 0 | Dy 69%, F 15% |
| 80.2 | 124.7 | A″ (∥ b) | 0.0778 | 0.0 | 0 0 100 | Dy 79%, F 19% |
| 87.5 | 114.3 | A′ (⊥ b) | 27.8 | 0.3 | 1 99 0 | Dy 63%, F 36% |
| 90.9 | 110.1 | A″ (∥ b) | 1.87 | 0.0 | 0 0 100 | F 74%, Dy 24% |
| 94.2 | 106.2 | A′ (⊥ b) | 9.42 | 0.1 | 92 8 0 | Dy 60%, F 37% |
| 95.6 | 104.6 | A′ (⊥ b) | 11.8 | 0.1 | 4 96 0 | Dy 71%, F 28% |
| 95.6 | 104.6 | A″ (∥ b) | 8.75 | 0.1 | 0 0 100 | Dy 74%, F 24% |
| 100.0 | 100.0 | A″ (∥ b) | 20.1 | 0.2 | 0 0 100 | Dy 89% |
| 101.6 | 98.4 | A′ (⊥ b) | 31.0 | 0.3 | 17 83 0 | Dy 60%, F 36% |
| 101.6 | 98.4 | A″ (∥ b) | 0.290 | 0.0 | 0 0 100 | Dy 77%, F 20% |
| 108.3 | 92.3 | A″ (∥ b) | 2.64 | 0.0 | 0 0 100 | Dy 81% |
| 110.6 | 90.4 | A″ (∥ b) | 14.2 | 0.1 | 0 0 100 | Dy 75% |
| 114.9 | 87.1 | A′ (⊥ b) | 11.1 | 0.1 | 45 55 0 | Dy 66%, F 30% |
| 117.0 | 85.4 | A″ (∥ b) | 1.21 | 0.0 | 0 0 100 | Dy 73%, F 24% |
| 118.9 | 84.1 | A′ (⊥ b) | 15.4 | 0.2 | 10 90 0 | F 52%, Dy 42% |
| 122.5 | 81.6 | A″ (∥ b) | 8.93 | 0.1 | 0 0 100 | Dy 68%, F 30% |
| 126.4 | 79.1 | A′ (⊥ b) | 13.4 | 0.1 | 8 92 0 | Dy 78%, F 20% |
| 129.8 | 77.1 | A′ (⊥ b) | 6.85 | 0.1 | 99 1 0 | F 55%, Dy 36% |
| 131.0 | 76.3 | A″ (∥ b) | 1.49 | 0.0 | 0 0 100 | F 69%, Dy 30% |
| 138.0 | 72.4 | A″ (∥ b) | 1.20 | 0.0 | 0 0 100 | Dy 56%, F 43% |
| 140.5 | 71.2 | A″ (∥ b) | 1.12 | 0.0 | 0 0 100 | F 49%, Dy 49% |
| 141.8 | 70.5 | A′ (⊥ b) | 1.53 | 0.0 | 99 1 0 | F 52%, Dy 46% |
| 147.2 | 67.9 | A′ (⊥ b) | 4.38 | 0.0 | 50 50 0 | Dy 71%, F 22% |
| 151.2 | 66.2 | A′ (⊥ b) | 16.3 | 0.2 | 10 90 0 | F 53%, Dy 37% |
| 152.2 | 65.7 | A″ (∥ b) | 0 | 0.0 | 0 0 100 | Dy 75%, F 24% |
| 153.2 | 65.3 | A′ (⊥ b) | 38.4 | 0.4 | 51 49 0 | F 57%, Dy 38% |
| 155.8 | 64.2 | A″ (∥ b) | 17.7 | 0.2 | 0 0 100 | F 78%, Dy 18% |
| 162.5 | 61.5 | A′ (⊥ b) | 28.0 | 0.3 | 90 10 0 | Dy 38%, F 34%, Al 20% |
| 162.9 | 61.4 | A″ (∥ b) | 12.7 | 0.1 | 0 0 100 | F 80%, Dy 18% |
| 163.6 | 61.1 | A′ (⊥ b) | 72.4 | 0.7 | 81 19 0 | F 60%, Dy 37% |
| 169.3 | 59.1 | A′ (⊥ b) | 78.6 | 0.8 | 13 87 0 | Dy 59%, F 31% |
| 170.1 | 58.8 | A″ (∥ b) | 0.113 | 0.0 | 0 0 100 | F 60%, Dy 38% |
| 175.0 | 57.1 | A″ (∥ b) | 45.6 | 0.5 | 0 0 100 | Dy 56%, F 42% |
| 175.7 | 56.9 | A′ (⊥ b) | 38.7 | 0.4 | 17 83 0 | F 48%, Dy 43% |
| 180.6 | 55.4 | A′ (⊥ b) | 87.7 | 0.9 | 14 86 0 | F 62%, Dy 36% |
| 181.4 | 55.1 | A″ (∥ b) | 35.3 | 0.3 | 0 0 100 | F 75%, Dy 23% |
| 185.1 | 54.0 | A′ (⊥ b) | 76.6 | 0.8 | 0 100 0 | F 69%, Dy 27% |
| 188.0 | 53.2 | A″ (∥ b) | 0.0006 | 0.0 | 0 0 100 | F 67%, Dy 29% |
| 188.3 | 53.1 | A′ (⊥ b) | 51.6 | 0.5 | 93 7 0 | F 81% |
| 195.5 | 51.2 | A″ (∥ b) | 17.8 | 0.2 | 0 0 100 | F 70%, Dy 27% |
| 205.6 | 48.6 | A″ (∥ b) | 85.5 | 0.8 | 0 0 100 | F 90% |
| 206.2 | 48.5 | A′ (⊥ b) | 16.6 | 0.2 | 82 18 0 | F 53%, Dy 20%, Al 20% |
| 207.2 | 48.3 | A′ (⊥ b) | 143 | 1.4 | 100 0 0 | F 56%, Dy 38% |
| 211.2 | 47.3 | A″ (∥ b) | 61.4 | 0.6 | 0 0 100 | F 66%, Dy 23% |
| 215.6 | 46.4 | A′ (⊥ b) | 95.2 | 0.9 | 20 80 0 | F 79% |
| 219.4 | 45.6 | A′ (⊥ b) | 179 | 1.8 | 63 37 0 | F 56%, Al 20%, Dy 15% |
| 222.9 | 44.9 | A″ (∥ b) | 1.81 | 0.0 | 0 0 100 | F 86% |
| 231.0 | 43.3 | A″ (∥ b) | 30.1 | 0.3 | 0 0 100 | F 87% |
| 233.7 | 42.8 | A′ (⊥ b) | 10.3 | 0.1 | 4 96 0 | F 90% |
| 240.9 | 41.5 | A′ (⊥ b) | 172 | 1.7 | 97 3 0 | F 79% |
| 241.3 | 41.4 | A″ (∥ b) | 15.2 | 0.2 | 0 0 100 | F 70% |
| 242.5 | 41.2 | A″ (∥ b) | 250 | 2.5 | 0 0 100 | F 51%, Dy 25%, Al 16% |
| 248.9 | 40.2 | A′ (⊥ b) | 69.6 | 0.7 | 57 43 0 | F 77% |
| 260.3 | 38.4 | A′ (⊥ b) | 28.8 | 0.3 | 79 21 0 | F 78% |
| 267.6 | 37.4 | A″ (∥ b) | 535 | 5.3 | 0 0 100 | F 75% |
| 270.5 | 37.0 | A″ (∥ b) | 199 | 2.0 | 0 0 100 | F 84% |
| 272.6 | 36.7 | A″ (∥ b) | 1.26 | 0.0 | 0 0 100 | F 80% |
| 274.7 | 36.4 | A′ (⊥ b) | 32.7 | 0.3 | 90 10 0 | F 84% |
| 286.3 | 34.9 | A″ (∥ b) | 49.1 | 0.5 | 0 0 100 | F 87% |
| 288.8 | 34.6 | A′ (⊥ b) | 5.03 | 0.0 | 100 0 0 | F 67%, Al 21% |
| 291.4 | 34.3 | A″ (∥ b) | 54.9 | 0.5 | 0 0 100 | F 77% |
| 294.9 | 33.9 | A′ (⊥ b) | 28.9 | 0.3 | 50 50 0 | F 83% |
| 300.4 | 33.3 | A″ (∥ b) | 16.0 | 0.2 | 0 0 100 | F 75%, Al 17% |
| 300.7 | 33.3 | A′ (⊥ b) | 86.1 | 0.9 | 1 99 0 | F 88% |
| 304.0 | 32.9 | A′ (⊥ b) | 159 | 1.6 | 56 44 0 | F 89% |
| 307.8 | 32.5 | A″ (∥ b) | 0.378 | 0.0 | 0 0 100 | F 82% |
| 314.0 | 31.8 | A″ (∥ b) | 32.4 | 0.3 | 0 0 100 | F 91% |
| 317.1 | 31.5 | A′ (⊥ b) | 115 | 1.1 | 1 99 0 | F 77% |
| 323.1 | 31.0 | A″ (∥ b) | 1.13 | 0.0 | 0 0 100 | F 88% |
| 324.7 | 30.8 | A′ (⊥ b) | 108 | 1.1 | 90 10 0 | F 76% |
| 325.9 | 30.7 | A′ (⊥ b) | 183 | 1.8 | 71 29 0 | F 94% |
| 329.2 | 30.4 | A″ (∥ b) | 3.73 | 0.0 | 0 0 100 | F 77% |
| 335.6 | 29.8 | A′ (⊥ b) | 44.0 | 0.4 | 91 9 0 | F 79% |
| 338.7 | 29.5 | A″ (∥ b) | 79.0 | 0.8 | 0 0 100 | F 61%, N 19% |
| 342.1 | 29.2 | A′ (⊥ b) | 281 | 2.8 | 3 97 0 | F 88% |
| 343.5 | 29.1 | A″ (∥ b) | 3.17 | 0.0 | 0 0 100 | F 47%, N 24%, Al 22% |
| 348.2 | 28.7 | A′ (⊥ b) | 17.8 | 0.2 | 42 58 0 | F 82% |
| 350.7 | 28.5 | A″ (∥ b) | 7.79 | 0.1 | 0 0 100 | F 70%, Al 15% |
| 357.0 | 28.0 | A′ (⊥ b) | 130 | 1.3 | 12 88 0 | N 49%, F 30%, Al 18% |
| 358.1 | 27.9 | A″ (∥ b) | 67.3 | 0.7 | 0 0 100 | F 82% |
| 364.6 | 27.4 | A′ (⊥ b) | 194 | 1.9 | 97 3 0 | F 90% |
| 365.2 | 27.4 | A″ (∥ b) | 32.2 | 0.3 | 0 0 100 | F 82% |
| 370.8 | 27.0 | A′ (⊥ b) | 17.7 | 0.2 | 93 7 0 | F 92% |
| 374.2 | 26.7 | A″ (∥ b) | 13.1 | 0.1 | 0 0 100 | F 94% |
| 375.0 | 26.7 | A″ (∥ b) | 0.599 | 0.0 | 0 0 100 | F 91% |
| 380.1 | 26.3 | A′ (⊥ b) | 143 | 1.4 | 4 96 0 | F 90% |
| 388.2 | 25.8 | A′ (⊥ b) | 0.355 | 0.0 | 96 4 0 | N 45%, F 34%, Al 20% |
| 394.6 | 25.3 | A′ (⊥ b) | 47.3 | 0.5 | 89 11 0 | F 70%, Al 17% |
| 398.7 | 25.1 | A″ (∥ b) | 33.4 | 0.3 | 0 0 100 | F 80% |
| 402.5 | 24.8 | A′ (⊥ b) | 77.3 | 0.8 | 91 9 0 | N 40%, F 35%, Al 20% |
| 406.0 | 24.6 | A″ (∥ b) | 0.736 | 0.0 | 0 0 100 | F 54%, Al 24%, N 18% |
| 412.3 | 24.3 | A′ (⊥ b) | 15.3 | 0.2 | 80 20 0 | F 92% |
| 413.3 | 24.2 | A″ (∥ b) | 98.5 | 1.0 | 0 0 100 | F 63%, Al 23% |
| 417.9 | 23.9 | A′ (⊥ b) | 138 | 1.4 | 88 12 0 | F 81% |
| 417.9 | 23.9 | A″ (∥ b) | 177 | 1.8 | 0 0 100 | F 85% |
| 435.6 | 23.0 | A′ (⊥ b) | 196 | 1.9 | 83 17 0 | F 87% |
| 436.9 | 22.9 | A″ (∥ b) | 13.9 | 0.1 | 0 0 100 | F 53%, Al 24%, N 21% |
| 438.3 | 22.8 | A′ (⊥ b) | 264 | 2.6 | 82 18 0 | F 45%, N 44% |
| 445.1 | 22.5 | A″ (∥ b) | 63.2 | 0.6 | 0 0 100 | F 74%, Al 15% |
| 447.5 | 22.3 | A′ (⊥ b) | 85.7 | 0.8 | 72 28 0 | F 74%, N 20% |
| 451.3 | 22.2 | A″ (∥ b) | 47.2 | 0.5 | 0 0 100 | F 76% |
| 457.1 | 21.9 | A″ (∥ b) | 80.7 | 0.8 | 0 0 100 | F 71% |
| 467.5 | 21.4 | A′ (⊥ b) | 42.1 | 0.4 | 35 65 0 | F 67%, N 19% |
| 477.3 | 20.9 | A″ (∥ b) | 0.0681 | 0.0 | 0 0 100 | F 59%, N 30% |
| 488.3 | 20.5 | A′ (⊥ b) | 36.7 | 0.4 | 0 100 0 | F 81% |
| 493.5 | 20.3 | A″ (∥ b) | 4.66 | 0.0 | 0 0 100 | F 45%, N 43% |
| 506.5 | 19.7 | A″ (∥ b) | 29.7 | 0.3 | 0 0 100 | F 79% |
| 513.8 | 19.5 | A′ (⊥ b) | 20.8 | 0.2 | 75 25 0 | F 81% |
| 519.0 | 19.3 | A′ (⊥ b) | 125 | 1.2 | 51 49 0 | F 50%, N 36% |
| 519.3 | 19.3 | A″ (∥ b) | 1.51 | 0.0 | 0 0 100 | F 56%, Al 28%, N 15% |
| 537.0 | 18.6 | A″ (∥ b) | 0.0860 | 0.0 | 0 0 100 | N 44%, Al 30%, F 25% |
| 543.8 | 18.4 | A′ (⊥ b) | 63.9 | 0.6 | 1 99 0 | F 45%, N 32%, Al 23% |
| 562.6 | 17.8 | A″ (∥ b) | 0.493 | 0.0 | 0 0 100 | N 62%, Al 29% |
| 592.6 | 16.9 | A′ (⊥ b) | 668 | 6.6 | 0 100 0 | N 75%, Al 21% |
| 616.5 | 16.2 | A″ (∥ b) | 25.3 | 0.3 | 0 0 100 | N 76%, Al 18% |
| 687.2 | 14.6 | A″ (∥ b) | 22.5 | 0.2 | 0 0 100 | N 51%, Al 48%; stretches Al–N |
| 702.2 | 14.2 | A′ (⊥ b) | 324 | 3.2 | 0 100 0 | N 84%; stretches Al–N |
| 733.2 | 13.6 | A″ (∥ b) | 359 | 3.6 | 0 0 100 | N 70%, Al 27%; stretches Al–N |
| 745.8 | 13.4 | A′ (⊥ b) | 109 | 1.1 | 66 34 0 | N 65%, Al 33%; stretches Al–N |
| 759.9 | 13.2 | A′ (⊥ b) | 1448 | 14.3 | 97 3 0 | N 71%, Al 28%; stretches Al–N |
| 780.2 | 12.8 | A′ (⊥ b) | 11.9 | 0.1 | 82 18 0 | N 64%, Al 36%; stretches Al–N |
| 811.1 | 12.3 | A″ (∥ b) | 23.3 | 0.2 | 0 0 100 | N 88%; stretches Al–N |
| 818.1 | 12.2 | A″ (∥ b) | 54.4 | 0.5 | 0 0 100 | N 82%, Al 16%; stretches Al–N |
| 845.5 | 11.8 | A′ (⊥ b) | 593 | 5.9 | 5 95 0 | N 78%, Al 21%; stretches Al–N |
| 863.5 | 11.6 | A″ (∥ b) | 122 | 1.2 | 0 0 100 | N 82%, Al 17%; stretches Al–N |

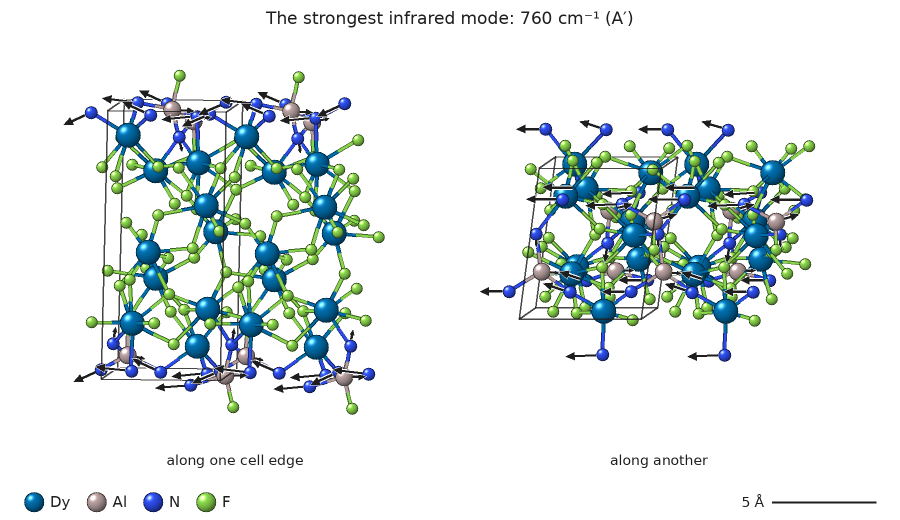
The strongest infrared mode of polymorph S1 of Dy5Al2N3F12, at 760 cm⁻¹ (A′). Its kinetic energy and motion: N 71%, Al 28%; stretches Al–N. The arrows give the atoms' displacements, much enlarged and seen along two edges of the cell. Those under 15% of the largest are left out.

## The spectrum

A line's oscillator tensor is S(αβ) = 4π(e²/4πε₀) p(α) p(β)/V, with e²/4πε₀ = 14.400 eV Å and V = 579.63 Å³, times 521.47² to put it in cm⁻². With ε∞, from the permittivity's run, in the last row:

| cm⁻¹ | S xx | yy | zz | yz | xz | xy |
| --- | --- | --- | --- | --- | --- | --- |
| 30.2 | 0 | 0 | 624 | -1 | 1 | 0 |
| 55.4 | 0 | 0 | 55 | 0 | 0 | 0 |
| 55.7 | 847 | 859 | 0 | 0 | 0 | 853 |
| 60.5 | 3821 | 1125 | 0 | -2 | -3 | 2074 |
| 67.0 | 2952 | 596 | 0 | 4 | -8 | -1326 |
| 80.2 | 0 | 0 | 14 | 0 | 0 | 0 |
| 87.5 | 25 | 4809 | 0 | 10 | -1 | -345 |
| 90.9 | 0 | 0 | 325 | -1 | 1 | 0 |
| 94.2 | 1502 | 138 | 0 | -1 | -2 | 456 |
| 95.6 | 80 | 1968 | 0 | 4 | -1 | -396 |
| 95.6 | 0 | 0 | 1523 | -3 | 3 | 0 |
| 100.0 | 0 | 0 | 3503 | -7 | 7 | 0 |
| 101.6 | 895 | 4499 | 0 | 5 | 2 | 2006 |
| 101.6 | 0 | 0 | 51 | 0 | 0 | 0 |
| 108.3 | 0 | 0 | 460 | -1 | 1 | 0 |
| 110.6 | 0 | 0 | 2480 | -5 | 5 | 0 |
| 114.9 | 879 | 1056 | 0 | 0 | 0 | 963 |
| 117.0 | 0 | 0 | 210 | 0 | 0 | 0 |
| 118.9 | 269 | 2406 | 0 | 6 | -2 | -804 |
| 122.5 | 0 | 0 | 1556 | -3 | 3 | 0 |
| 126.4 | 184 | 2148 | 0 | 3 | 1 | 628 |
| 129.8 | 1185 | 7 | 0 | 0 | -2 | 90 |
| 131.0 | 0 | 0 | 259 | 0 | 0 | 0 |
| 138.0 | 0 | 0 | 208 | 0 | 0 | 0 |
| 140.5 | 0 | 0 | 196 | 0 | 0 | 0 |
| 141.8 | 264 | 3 | 0 | 0 | 0 | 27 |
| 147.2 | 384 | 379 | 0 | 1 | -1 | -382 |
| 151.2 | 283 | 2560 | 0 | 6 | -2 | -851 |
| 152.2 | 0 | 0 | 0 | 0 | 0 | 0 |
| 153.2 | 3402 | 3295 | 0 | 0 | 0 | 3348 |
| 155.8 | 0 | 0 | 3083 | -6 | 6 | 0 |
| 162.5 | 4380 | 489 | 0 | -2 | -6 | 1463 |
| 162.9 | 0 | 0 | 2214 | -4 | 4 | 0 |
| 163.6 | 10252 | 2356 | 0 | -5 | -10 | 4915 |
| 169.3 | 1775 | 11917 | 0 | 31 | -12 | -4599 |
| 170.1 | 0 | 0 | 20 | 0 | 0 | 0 |
| 175.0 | 0 | 0 | 7945 | -15 | 15 | 0 |
| 175.7 | 1123 | 5611 | 0 | 15 | -7 | -2510 |
| 180.6 | 2177 | 13102 | 0 | 35 | -14 | -5341 |
| 181.4 | 0 | 0 | 6148 | -11 | 12 | 0 |
| 185.1 | 1 | 13341 | 0 | 25 | 0 | 141 |
| 188.0 | 0 | 0 | 0 | 0 | 0 | 0 |
| 188.3 | 8317 | 669 | 0 | -3 | -11 | 2358 |
| 195.5 | 0 | 0 | 3099 | -6 | 6 | 0 |
| 205.6 | 0 | 0 | 14898 | -28 | 28 | 0 |
| 206.2 | 2359 | 525 | 0 | 3 | -7 | -1113 |
| 207.2 | 24870 | 17 | 0 | 1 | -48 | -653 |
| 211.2 | 0 | 0 | 10690 | -20 | 20 | 0 |
| 215.6 | 3242 | 13329 | 0 | 37 | -18 | -6574 |
| 219.4 | 19469 | 11641 | 0 | 50 | -65 | -15054 |
| 222.9 | 0 | 0 | 315 | -1 | 1 | 0 |
| 231.0 | 0 | 0 | 5240 | -10 | 10 | 0 |
| 233.7 | 79 | 1722 | 0 | 3 | 1 | 370 |
| 240.9 | 28879 | 1023 | 0 | -8 | -45 | 5435 |
| 241.3 | 0 | 0 | 2643 | -5 | 5 | 0 |
| 242.5 | 0 | 0 | 43574 | -81 | 83 | 0 |
| 248.9 | 6925 | 5195 | 0 | -2 | -2 | 5998 |
| 260.3 | 3962 | 1049 | 0 | -2 | -4 | 2038 |
| 267.6 | 0 | 0 | 93116 | -174 | 177 | 0 |
| 270.5 | 0 | 0 | 34662 | -65 | 66 | 0 |
| 272.6 | 0 | 0 | 219 | 0 | 0 | 0 |
| 274.7 | 5122 | 576 | 0 | -2 | -7 | 1717 |
| 286.3 | 0 | 0 | 8550 | -16 | 16 | 0 |
| 288.8 | 876 | 0 | 0 | 0 | -2 | 13 |
| 291.4 | 0 | 0 | 9564 | -18 | 18 | 0 |
| 294.9 | 2499 | 2542 | 0 | 10 | -9 | -2520 |
| 300.4 | 0 | 0 | 2792 | -5 | 5 | 0 |
| 300.7 | 88 | 14911 | 0 | 26 | 2 | 1144 |
| 304.0 | 15498 | 12153 | 0 | -3 | -4 | 13724 |
| 307.8 | 0 | 0 | 66 | 0 | 0 | 0 |
| 314.0 | 0 | 0 | 5648 | -11 | 11 | 0 |
| 317.1 | 235 | 19731 | 0 | 33 | 4 | 2152 |
| 323.1 | 0 | 0 | 197 | 0 | 0 | 0 |
| 324.7 | 16931 | 1846 | 0 | -7 | -22 | 5591 |
| 325.9 | 22580 | 9265 | 0 | -10 | -16 | 14464 |
| 329.2 | 0 | 0 | 650 | -1 | 1 | 0 |
| 335.6 | 7007 | 664 | 0 | -3 | -9 | 2157 |
| 338.7 | 0 | 0 | 13760 | -26 | 26 | 0 |
| 342.1 | 1677 | 47218 | 0 | 105 | -20 | -8898 |
| 343.5 | 0 | 0 | 552 | -1 | 1 | 0 |
| 348.2 | 1305 | 1793 | 0 | 0 | 0 | 1529 |
| 350.7 | 0 | 0 | 1357 | -3 | 3 | 0 |
| 357.0 | 2668 | 19888 | 0 | 51 | -19 | -7285 |
| 358.1 | 0 | 0 | 11727 | -22 | 22 | 0 |
| 364.6 | 32836 | 871 | 0 | -9 | -52 | 5347 |
| 365.2 | 0 | 0 | 5607 | -10 | 11 | 0 |
| 370.8 | 2880 | 208 | 0 | 2 | -7 | -774 |
| 374.2 | 0 | 0 | 2285 | -4 | 4 | 0 |
| 375.0 | 0 | 0 | 104 | 0 | 0 | 0 |
| 380.1 | 940 | 23933 | 0 | 54 | -11 | -4742 |
| 388.2 | 60 | 2 | 0 | 0 | 0 | -11 |
| 394.6 | 7340 | 897 | 0 | 7 | -19 | -2565 |
| 398.7 | 0 | 0 | 5823 | -11 | 11 | 0 |
| 402.5 | 12315 | 1149 | 0 | -5 | -16 | 3761 |
| 406.0 | 0 | 0 | 128 | 0 | 0 | 0 |
| 412.3 | 2149 | 523 | 0 | 3 | -6 | -1060 |
| 413.3 | 0 | 0 | 17159 | -32 | 33 | 0 |
| 417.9 | 21062 | 2990 | 0 | 21 | -55 | -7935 |
| 417.9 | 0 | 0 | 30799 | -57 | 58 | 0 |
| 435.6 | 28431 | 5743 | 0 | 35 | -78 | -12779 |
| 436.9 | 0 | 0 | 2430 | -5 | 5 | 0 |
| 438.3 | 37717 | 8343 | 0 | -18 | -38 | 17740 |
| 445.1 | 0 | 0 | 11001 | -21 | 21 | 0 |
| 447.5 | 10788 | 4133 | 0 | -5 | -8 | 6677 |
| 451.3 | 0 | 0 | 8224 | -15 | 16 | 0 |
| 457.1 | 0 | 0 | 14062 | -26 | 27 | 0 |
| 467.5 | 2542 | 4784 | 0 | 2 | 2 | 3487 |
| 477.3 | 0 | 0 | 12 | 0 | 0 | 0 |
| 488.3 | 0 | 6386 | 0 | 12 | 0 | 38 |
| 493.5 | 0 | 0 | 811 | -2 | 2 | 0 |
| 506.5 | 0 | 0 | 5175 | -10 | 10 | 0 |
| 513.8 | 2702 | 917 | 0 | 5 | -8 | -1574 |
| 519.0 | 11034 | 10767 | 0 | 41 | -41 | -10900 |
| 519.3 | 0 | 0 | 264 | 0 | 0 | 0 |
| 537.0 | 0 | 0 | 15 | 0 | 0 | 0 |
| 543.8 | 64 | 11066 | 0 | 19 | 1 | 840 |
| 562.6 | 0 | 0 | 86 | 0 | 0 | 0 |
| 592.6 | 283 | 116140 | 0 | 206 | 10 | 5736 |
| 616.5 | 0 | 0 | 4411 | -8 | 8 | 0 |
| 687.2 | 0 | 0 | 3919 | -7 | 7 | 0 |
| 702.2 | 92 | 56324 | 0 | 101 | 4 | 2278 |
| 733.2 | 0 | 0 | 62496 | -117 | 119 | 0 |
| 745.8 | 12583 | 6428 | 0 | 29 | -41 | -8993 |
| 759.9 | 243384 | 8791 | 1 | -71 | -375 | 46255 |
| 780.2 | 1699 | 365 | 0 | 2 | -5 | -788 |
| 811.1 | 0 | 0 | 4056 | -8 | 8 | 0 |
| 818.1 | 0 | 0 | 9470 | -18 | 18 | 0 |
| 845.5 | 5587 | 97610 | 1 | 226 | -54 | -23353 |
| 863.5 | 0 | 0 | 21312 | -40 | 40 | 0 |
| ε∞ | 2.996 | 2.975 | 2.881 | 0.000 | 0.000 | 0.055 |

Each line is a damped oscillator, which adds S/(ω₀² − ω² − iγω) to ε∞. A harmonic calculation gives no γ, so for drawing and tabulating the curves it is set to 3 cm⁻¹ plus 2% of ω₀, which is a setting and not a result. The peaks' heights rest on that, and their areas don't. With the complex index N = √ε, the reflectivity at normal incidence is |(N − 1)/(N + 1)|² and the absorption coefficient is 4πω Im N, with ω in cm⁻¹. Where a line is strong enough for its longitudinal frequency to lie well above it compared with the damping, the real part of the permittivity along its polarisation is negative over much of the range between the two, so light of that polarisation is strongly reflected there (a reststrahlen band), with a peak reflectivity that depends on the assumed damping. The permittivity has off-diagonal entries, which mix the polarisations, so these curves from its diagonal are approximate.

| cm⁻¹ | ε xx (real, imaginary) | ε yy (real, imaginary) | ε zz (real, imaginary) | Reflectivity along x, y, z (%) | Mean absorption (cm⁻¹) |
| --- | --- | --- | --- | --- | --- |
| 10 | 10.60, 0.03 | 10.15, 0.02 | 9.94, 0.05 | 28.1 27.3 26.9 | 0.669 |
| 20 | 10.82, 0.07 | 10.30, 0.05 | 10.42, 0.19 | 28.5 27.6 27.8 | 4.11 |
| 30 | 11.27, 0.14 | 10.60, 0.10 | 10.09, 5.70 | 29.3 28.1 31.3 | 113 |
| 40 | 12.20, 0.31 | 11.19, 0.20 | 8.62, 0.24 | 30.8 29.1 24.2 | 19.4 |
| 50 | 14.85, 1.23 | 12.75, 0.76 | 9.36, 0.15 | 34.7 31.7 25.7 | 60.8 |
| 60 | 14.47, 15.86 | 11.11, 5.24 | 9.65, 0.17 | 45.2 32.0 26.3 | 670 |
| 70 | 1.44, 4.26 | 9.57, 1.34 | 10.26, 0.19 | 22.9 26.5 27.5 | 434 |
| 80 | 6.87, 0.68 | 13.53, 1.53 | 11.16, 0.39 | 20.2 33.0 29.1 | 133 |
| 90 | 9.51, 1.28 | 7.00, 6.78 | 13.23, 1.81 | 26.3 30.0 32.6 | 613 |
| 100 | 8.27, 2.06 | 10.10, 8.01 | 9.40, 8.37 | 24.3 34.4 34.4 | 1172 |
| 110 | 8.95, 0.85 | 7.40, 1.96 | 8.70, 5.51 | 25.0 22.4 29.4 | 642 |
| 120 | 8.97, 1.16 | 6.77, 4.59 | 8.85, 2.14 | 25.2 25.3 25.6 | 699 |
| 130 | 9.71, 2.21 | 6.70, 1.93 | 8.74, 1.05 | 27.2 20.8 24.7 | 489 |
| 140 | 11.40, 1.15 | 10.17, 1.13 | 10.05, 0.99 | 29.6 27.5 27.2 | 295 |
| 150 | 14.22, 3.43 | 13.43, 5.35 | 12.21, 1.33 | 34.6 34.8 31.0 | 853 |
| 160 | 16.18, 8.29 | 12.99, 4.23 | 11.62, 3.03 | 39.6 33.5 30.9 | 1354 |
| 170 | 5.35, 5.24 | 9.84, 14.06 | 13.98, 3.44 | 25.2 42.4 34.3 | 2425 |
| 180 | 9.68, 4.33 | 7.88, 17.17 | 10.15, 7.20 | 29.1 46.2 33.3 | 3090 |
| 190 | 7.51, 6.83 | -3.85, 5.96 | 11.14, 2.76 | 30.5 52.1 30.0 | 3103 |
| 200 | 14.54, 5.26 | 3.18, 2.03 | 14.88, 5.24 | 36.0 12.3 36.4 | 1586 |
| 210 | 2.44, 13.82 | 8.42, 4.31 | 8.14, 11.40 | 44.7 27.2 38.6 | 4260 |
| 220 | 0.41, 14.64 | -1.67, 10.97 | 9.35, 3.38 | 48.1 47.2 27.6 | 5288 |
| 230 | 4.25, 4.04 | 0.96, 2.29 | 15.63, 6.33 | 20.8 14.1 37.8 | 2463 |
| 240 | 6.29, 16.22 | 3.02, 1.94 | 21.08, 19.54 | 45.6 11.6 49.7 | 4873 |
| 250 | -2.45, 6.45 | 2.83, 3.14 | 5.85, 8.46 | 45.2 16.4 33.0 | 4698 |
| 260 | 0.76, 3.48 | 3.90, 1.33 | 22.12, 13.40 | 21.6 12.2 46.6 | 3141 |
| 270 | 3.04, 2.15 | 5.36, 0.86 | -14.27, 47.38 | 12.4 16.1 71.5 | 7257 |
| 280 | 3.12, 1.84 | 6.90, 1.05 | -13.50, 8.86 | 11.5 20.5 76.3 | 5338 |
| 290 | 5.65, 2.07 | 9.61, 2.30 | -8.26, 8.01 | 18.5 27.1 66.2 | 4788 |
| 300 | 7.48, 4.52 | 9.91, 9.26 | -6.19, 3.60 | 26.2 36.0 70.8 | 5942 |
| 310 | 4.45, 3.69 | 5.54, 5.59 | -2.78, 2.57 | 20.0 26.3 54.3 | 4814 |
| 320 | 9.40, 6.73 | 3.60, 7.81 | -2.08, 1.89 | 32.0 32.1 51.9 | 5610 |
| 330 | -1.30, 8.27 | 4.39, 5.49 | 0.54, 2.06 | 42.7 25.4 15.0 | 5862 |
| 340 | 0.51, 3.69 | 7.15, 13.64 | -0.61, 4.88 | 23.7 41.9 33.7 | 7066 |
| 350 | 3.44, 2.72 | -1.86, 6.89 | 0.43, 2.60 | 15.3 42.9 19.0 | 5657 |
| 360 | 6.08, 6.38 | -2.91, 5.98 | -0.48, 4.31 | 28.5 47.3 31.5 | 7399 |
| 370 | -1.43, 5.63 | 0.19, 2.88 | -0.79, 2.20 | 39.4 22.1 30.9 | 6684 |
| 380 | 1.20, 2.17 | -0.38, 6.73 | 0.43, 1.22 | 12.4 36.9 10.5 | 5320 |
| 390 | 3.80, 2.53 | -1.65, 1.99 | 2.25, 1.29 | 15.3 44.8 7.2 | 4058 |
| 400 | 3.95, 4.36 | 0.03, 1.18 | 3.17, 2.76 | 21.6 16.8 15.1 | 4123 |
| 410 | 4.06, 3.96 | 1.13, 1.00 | 5.04, 5.58 | 20.4 4.4 25.9 | 4200 |
| 420 | 2.68, 6.05 | 1.60, 1.27 | -2.69, 7.73 | 27.7 6.0 47.0 | 7397 |
| 430 | 5.70, 6.76 | 2.72, 1.63 | -1.40, 2.42 | 29.2 9.7 38.8 | 5719 |
| 440 | -3.70, 11.58 | 1.14, 2.82 | 0.58, 2.88 | 52.4 16.5 19.5 | 8985 |
| 450 | -4.86, 4.32 | 0.96, 1.47 | -0.42, 4.23 | 61.1 8.3 31.0 | 8558 |
| 460 | -2.58, 1.59 | 1.88, 0.89 | -2.72, 3.13 | 61.9 4.5 50.6 | 7409 |
| 470 | -1.40, 1.11 | 1.90, 1.15 | -1.71, 0.95 | 52.1 5.8 61.7 | 5941 |
| 480 | -0.44, 0.58 | 2.54, 0.83 | -0.70, 0.52 | 39.0 6.4 52.6 | 3842 |
| 490 | 0.36, 0.45 | 2.37, 1.32 | -0.02, 0.49 | 7.2 7.6 21.1 | 2565 |
| 500 | 1.06, 0.50 | 2.77, 0.69 | 0.41, 0.67 | 1.4 6.9 7.2 | 1836 |
| 510 | 1.72, 1.07 | 3.58, 1.01 | 0.04, 0.79 | 5.0 10.5 16.3 | 2711 |
| 520 | 0.66, 1.93 | 3.00, 1.97 | 0.31, 0.32 | 13.3 11.6 8.0 | 3559 |
| 530 | 0.53, 0.63 | 3.17, 1.02 | 0.63, 0.18 | 5.2 9.1 1.6 | 1734 |
| 540 | 1.05, 0.31 | 3.89, 1.63 | 0.89, 0.14 | 0.6 12.9 0.2 | 1415 |
| 550 | 1.40, 0.21 | 3.23, 1.35 | 1.10, 0.11 | 0.9 10.2 0.1 | 1175 |
| 560 | 1.68, 0.16 | 4.27, 1.00 | 1.28, 0.11 | 1.8 12.8 0.4 | 823 |
| 570 | 1.91, 0.14 | 5.67, 1.49 | 1.43, 0.10 | 2.6 17.6 0.8 | 962 |
| 580 | 2.12, 0.13 | 7.77, 3.58 | 1.59, 0.10 | 3.5 25.2 1.4 | 1727 |
| 590 | 2.30, 0.15 | 6.19, 11.96 | 1.75, 0.11 | 4.3 39.5 2.0 | 4937 |
| 600 | 2.45, 0.13 | -4.26, 6.66 | 1.92, 0.15 | 4.9 53.5 2.7 | 6446 |
| 610 | 2.63, 0.12 | -2.26, 2.12 | 2.09, 0.34 | 5.6 51.9 3.6 | 4582 |
| 620 | 2.80, 0.13 | -0.68, 1.01 | 1.80, 0.46 | 6.4 36.3 2.7 | 3068 |
| 630 | 2.97, 0.13 | 0.28, 0.62 | 1.89, 0.19 | 7.1 9.5 2.6 | 1463 |
| 640 | 3.16, 0.15 | 0.95, 0.46 | 2.07, 0.13 | 7.8 1.3 3.3 | 842 |
| 650 | 3.35, 0.16 | 1.49, 0.39 | 2.24, 0.13 | 8.6 1.6 4.0 | 669 |
| 660 | 3.57, 0.19 | 1.97, 0.40 | 2.41, 0.14 | 9.5 3.2 4.7 | 652 |
| 670 | 3.81, 0.22 | 2.48, 0.48 | 2.61, 0.20 | 10.4 5.4 5.6 | 759 |
| 680 | 4.10, 0.27 | 3.11, 0.76 | 2.82, 0.36 | 11.5 8.4 6.6 | 1105 |
| 690 | 4.44, 0.35 | 3.94, 1.69 | 2.78, 0.53 | 12.8 13.2 6.7 | 1900 |
| 700 | 4.88, 0.46 | 3.05, 4.56 | 3.03, 0.45 | 14.3 22.2 7.6 | 3923 |
| 710 | 5.45, 0.65 | -0.25, 2.71 | 3.54, 0.69 | 16.2 25.2 9.8 | 4573 |
| 720 | 6.28, 1.00 | 0.46, 1.06 | 4.25, 1.55 | 18.8 9.1 13.7 | 3491 |
| 730 | 7.52, 1.75 | 1.19, 0.67 | 3.62, 4.32 | 22.5 2.3 21.3 | 4945 |
| 740 | 9.34, 3.74 | 1.70, 0.78 | -0.18, 3.07 | 27.9 3.6 25.8 | 6722 |
| 750 | 10.70, 8.88 | 1.69, 0.94 | 0.23, 1.09 | 36.0 4.3 12.7 | 7161 |
| 760 | 1.67, 17.90 | 1.60, 0.99 | 0.85, 0.53 | 50.3 4.4 2.0 | 11159 |
| 770 | -6.67, 8.05 | 1.59, 0.56 | 1.26, 0.33 | 61.3 2.4 0.8 | 10612 |
| 780 | -4.48, 3.18 | 1.93, 0.38 | 1.57, 0.26 | 64.0 3.1 1.5 | 8077 |
| 790 | -2.72, 1.59 | 2.26, 0.34 | 1.83, 0.26 | 63.5 4.3 2.4 | 6355 |
| 800 | -1.56, 0.93 | 2.61, 0.37 | 2.08, 0.37 | 59.4 5.8 3.6 | 5178 |
| 810 | -0.79, 0.62 | 3.02, 0.51 | 2.16, 0.73 | 50.5 7.6 4.8 | 4535 |
| 820 | -0.23, 0.47 | 3.57, 0.84 | 1.72, 0.84 | 33.0 10.2 3.9 | 3921 |
| 830 | 0.21, 0.41 | 4.33, 1.76 | 1.71, 0.44 | 11.6 14.4 2.4 | 3264 |
| 840 | 0.50, 0.50 | 4.20, 4.51 | 1.98, 0.36 | 4.7 22.3 3.2 | 5058 |
| 850 | 0.48, 0.47 | -0.37, 4.84 | 2.24, 0.54 | 4.8 32.3 4.6 | 7500 |
| 860 | 0.65, 0.27 | -0.83, 1.89 | 2.12, 1.16 | 1.7 32.2 6.3 | 6305 |
| 870 | 0.86, 0.18 | -0.10, 0.85 | 1.27, 0.91 | 0.4 20.1 3.7 | 4268 |
| 880 | 1.02, 0.14 | 0.43, 0.48 | 1.34, 0.38 | 0.1 5.8 1.2 | 2046 |
| 890 | 1.16, 0.11 | 0.78, 0.30 | 1.53, 0.19 | 0.2 1.1 1.3 | 1116 |
| 900 | 1.28, 0.10 | 1.03, 0.21 | 1.67, 0.12 | 0.4 0.3 1.7 | 726 |
| 910 | 1.38, 0.08 | 1.21, 0.16 | 1.77, 0.08 | 0.7 0.4 2.0 | 526 |
| 920 | 1.47, 0.07 | 1.36, 0.12 | 1.84, 0.06 | 0.9 0.6 2.3 | 407 |
| 930 | 1.55, 0.06 | 1.48, 0.10 | 1.91, 0.05 | 1.2 1.0 2.6 | 329 |
| 940 | 1.62, 0.06 | 1.57, 0.08 | 1.96, 0.04 | 1.5 1.3 2.8 | 275 |
| 950 | 1.68, 0.05 | 1.66, 0.07 | 2.00, 0.03 | 1.7 1.6 3.0 | 235 |
| 960 | 1.74, 0.05 | 1.73, 0.06 | 2.04, 0.03 | 1.9 1.9 3.1 | 204 |
| 970 | 1.80, 0.04 | 1.79, 0.05 | 2.08, 0.03 | 2.1 2.1 3.3 | 180 |
| 980 | 1.84, 0.04 | 1.85, 0.05 | 2.11, 0.02 | 2.3 2.3 3.4 | 161 |
| 990 | 1.89, 0.04 | 1.90, 0.04 | 2.14, 0.02 | 2.5 2.5 3.5 | 145 |
| 1000 | 1.93, 0.03 | 1.95, 0.04 | 2.16, 0.02 | 2.7 2.7 3.6 | 132 |
| 1010 | 1.97, 0.03 | 1.99, 0.03 | 2.19, 0.02 | 2.8 2.9 3.7 | 121 |

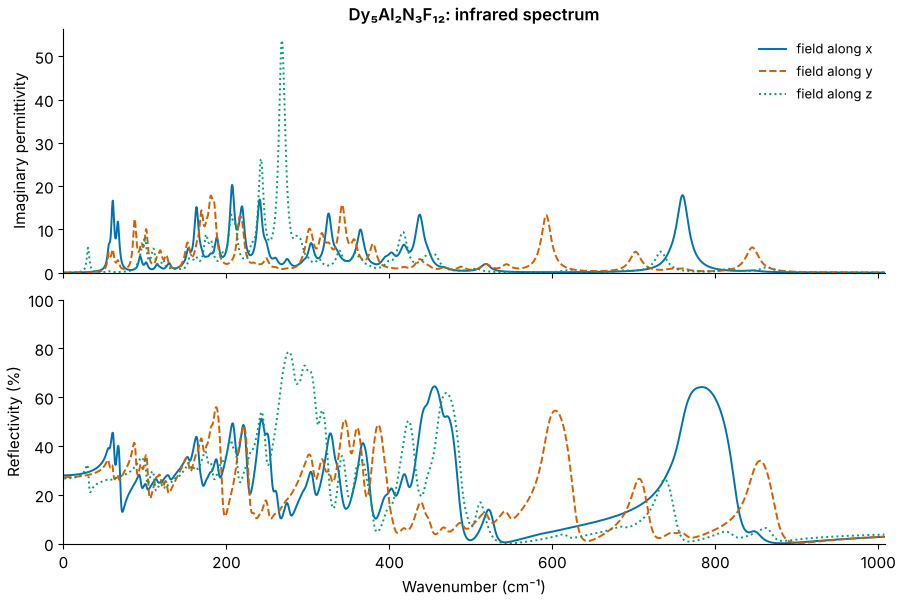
The imaginary permittivity (top) and the reflectivity at normal incidence (bottom) of polymorph S1 of Dy5Al2N3F12, for light polarised along each Cartesian axis. Each line has an assumed width of 3 cm⁻¹ plus 2% of its frequency.

Without damping, the widest bands of negative permittivity are 760–825 cm⁻¹ along x; 593–628 cm⁻¹ along y; 457–488 cm⁻¹ along z.

## Error bars

The whole strength is 10096 ± 387 km/mol per formula unit. Worked out again, it changes by 386.8 with the Born charges raised by the program's estimate of their error. With the field's response in HSE06 instead it is 10024 km/mol per formula unit, which the error bar leaves out.

The error bars are numerical, and rounded up. They leave out the functional's own error, which is usually the larger, and all effects of temperature.

## Limits

Widths are assumed. Overtones, combinations, free carriers and the shifts that a powder's grains cause are left out.
